# Charges and bonding: Na4Li4In5Cu5P6, polymorph S4

The nominal charges in Na4Li4In5Cu5P6 are Na +1, Li +1, In +1, Cu +1 and P -3.

It is one ordered structure, in space group P1.

Bader's analysis divides space at the surfaces across which the electron density has no gradient, so that each nucleus has a basin. The basins were found in the density of all electrons, rebuilt from the projector-augmented waves, with the weights of Yu and Trinkle in critic2. The smooth valence density was then added up in them, since a grid can't resolve the cusps at the nuclei.

The cell has 48 atoms, and these vectors in Å, which fix the axes x, y and z and all fractional coordinates: a₁ = (4.0465, 0.0019, -0.0017); a₂ = (-0.1476, 14.4212, -0.0078); a₃ = (-0.0183, -0.0386, 15.1033). The density is that of r²SCAN+rVV10 in VASP at 600 eV, on an 8×3×3 mesh of k-points, and is tabulated on a grid of 72×250×256 points.

```
       N       E                     dE             d eps       ncg     rms          rms(c)
DAV:   1    -0.512608662678E+03   -0.51261E+03   -0.15224E+01 31512   0.395E+01    0.148E+01
DAV:   2    -0.511913979737E+03    0.69468E+00   -0.14013E+01 29776   0.434E+01    0.988E+00
DAV:   3    -0.511435153530E+03    0.47883E+00   -0.34197E+00 31000   0.216E+01    0.371E+00
DAV:   4    -0.511445894475E+03   -0.10741E-01   -0.54640E-01 32728   0.806E+00    0.306E+00
DAV:   5    -0.511461382605E+03   -0.15488E-01   -0.22845E-01 32440   0.462E+00    0.186E+00
DAV:   6    -0.511466982904E+03   -0.56003E-02   -0.73271E-02 33152   0.319E+00    0.921E-01
DAV:   7    -0.511466923766E+03    0.59137E-04   -0.45689E-02 30128   0.302E+00    0.502E-01
DAV:   8    -0.511466970168E+03   -0.46402E-04   -0.13787E-02 31216   0.125E+00    0.418E-01
DAV:   9    -0.511467269250E+03   -0.29908E-03   -0.67097E-03 31024   0.600E-01    0.244E-01
DAV:  10    -0.511467123120E+03    0.14613E-03   -0.12271E-03 29472   0.358E-01    0.165E-01
DAV:  11    -0.511467032161E+03    0.90959E-04   -0.60621E-04 24376   0.275E-01    0.112E-01
DAV:  12    -0.511466963999E+03    0.68162E-04   -0.26900E-04 20720   0.193E-01    0.677E-02
DAV:  13    -0.511466983987E+03   -0.19988E-04   -0.10470E-04 20864   0.914E-02    0.540E-02
DAV:  14    -0.511466976567E+03    0.74193E-05   -0.16386E-05 13096   0.730E-02
   1 F= -.51146698E+03 E0= -.51145592E+03  d E =-.221036E-01
```

This is critic2's table, with the atoms in order of atomic number. Volumes are in bohr³, each of 0.14818 Å³. The last column has the valence electrons in each basin, and the columns cp, ncp and mult, which label the sites, aren't used. Nor are Pop and Lap, the sums of the whole density and its Laplacian, which the cusps spoil.

```
* Integrated atomic properties
# Integrable properties 1 to 4
# Id   cp   ncp   Name  Z   mult     Volume            Pop             Lap          electrons
  1    1    1      Li   3   --   2.61606719E+01  2.12811408E+00 -5.28068690E-02  2.12801655E+00
  2    2    2      Li   3   --   2.33570504E+01  2.15200371E+00  2.63703692E-02  2.15120789E+00
  3    3    3      Li   3   --   2.87327216E+01  2.11779998E+00 -1.56673243E-02  2.11687100E+00
  4    4    4      Li   3   --   2.70499772E+01  2.12702360E+00 -7.79860090E-03  2.12701301E+00
  5    5    5      Li   3   --   2.20981167E+01  2.14535351E+00  1.79321664E-02  2.14569525E+00
  6    6    6      Li   3   --   2.29676138E+01  2.13855421E+00  5.64937220E-02  2.13894225E+00
  7    7    7      Li   3   --   2.79427282E+01  2.12488919E+00 -4.33482997E-03  2.12470025E+00
  8    8    8      Li   3   --   2.50776207E+01  2.13830105E+00  1.29375656E-02  2.13863706E+00
  9    9    9      Na   11  --   6.48432256E+01  1.01017370E+01  2.59973044E-02  6.18755626E+00
  10   10   10     Na   11  --   6.20630487E+01  1.01965884E+01  3.33770973E-03  6.18998501E+00
  11   11   11     Na   11  --   6.41077939E+01  1.01954179E+01  6.71432763E-02  6.18052447E+00
  12   12   12     Na   11  --   6.74511674E+01  1.01164627E+01 -1.12335208E-03  6.15791860E+00
  13   13   13     Na   11  --   6.50909404E+01  1.01013160E+01 -8.67816340E-02  6.18193304E+00
  14   14   14     Na   11  --   6.44606260E+01  1.01681351E+01 -5.79269832E-02  6.18193558E+00
  15   15   15     Na   11  --   6.22867338E+01  1.01012227E+01 -8.05272090E-02  6.18288416E+00
  16   16   16     Na   11  --   5.81838013E+01  1.03182455E+01 -8.68995530E-02  6.19412017E+00
  17   17   17     P    15  --   1.57374341E+02  1.58351646E+01 -9.77964320E-04  6.07104140E+00
  18   18   18     P    15  --   2.43647132E+02  1.65994422E+01 -1.23641724E-01  6.65096568E+00
  19   19   19     P    15  --   2.52807992E+02  1.69163217E+01  3.25839442E-02  6.56338928E+00
  20   20   20     P    15  --   2.23160513E+02  1.62629716E+01 -2.87241089E-02  6.40331788E+00
  21   21   21     P    15  --   1.91170750E+02  1.59762629E+01 -1.67213867E-02  6.19291187E+00
  22   22   22     P    15  --   1.69957125E+02  1.61172109E+01 -6.62116054E-02  6.06621274E+00
  23   23   23     P    15  --   2.00833796E+02  1.65844477E+01 -8.95037206E-02  6.40063635E+00
  24   24   24     P    15  --   1.79955130E+02  1.62218756E+01  7.25505674E-02  6.25747723E+00
  25   25   25     P    15  --   2.53852620E+02  1.65351746E+01 -6.82232482E-02  6.59567199E+00
  26   26   26     P    15  --   1.89405293E+02  1.60561694E+01  6.46800645E-03  6.22168605E+00
  27   27   27     P    15  --   1.98830247E+02  1.64263374E+01  3.76759396E-02  6.15016451E+00
  28   28   28     P    15  --   1.63586433E+02  1.61687889E+01  7.19678728E-02  6.16234910E+00
  29   29   29     Cu   29  --   1.06044756E+02  2.86098019E+01 -5.27099008E-02  1.10805561E+01
  30   30   30     Cu   29  --   1.29923401E+02  2.81099548E+01 -3.59687463E-02  1.10655916E+01
  31   31   31     Cu   29  --   1.29046651E+02  2.86103712E+01  1.89576596E-02  1.10625598E+01
  32   32   32     Cu   29  --   1.00768227E+02  2.85919750E+01  1.47002992E-01  1.12087539E+01
  33   33   33     Cu   29  --   9.32673806E+01  3.24588048E+01  7.48129160E-02  1.08590925E+01
  34   34   34     Cu   29  --   9.55729634E+01  2.83215625E+01 -1.82568493E-02  1.08630316E+01
  35   35   35     Cu   29  --   8.71043644E+01  2.85448995E+01  6.30297963E-01  1.10061012E+01
  36   36   36     Cu   29  --   1.13034679E+02  2.77357367E+01  3.97726113E-02  1.10245312E+01
  37   37   37     Cu   29  --   1.06521836E+02  2.78537083E+01 -4.72340141E-02  1.09910321E+01
  38   38   38     Cu   29  --   1.34464648E+02  2.99534915E+01 -3.05700249E-02  1.13055368E+01
  39   39   39     In   49  --   1.38209871E+02  4.77945945E+01 -2.91102109E-01  1.25627460E+01
  40   40   40     In   49  --   1.47930982E+02  4.69196994E+01 -1.39922838E-02  1.22814805E+01
  41   41   41     In   49  --   1.59627911E+02  4.71635130E+01  1.43314093E-01  1.28388270E+01
  42   42   42     In   49  --   2.01731479E+02  4.72669874E+01  7.97089018E-02  1.29833655E+01
  43   43   43     In   49  --   1.59626196E+02  4.71142598E+01  3.85407673E-02  1.27479204E+01
  44   44   44     In   49  --   1.92247854E+02  4.72375919E+01 -5.05342800E-01  1.28606411E+01
  45   45   45     In   49  --   1.45850590E+02  4.68950644E+01 -1.44418297E-02  1.23717683E+01
  46   46   46     In   49  --   1.86890556E+02  4.73964518E+01 -3.39041759E-02  1.29661082E+01
  47   47   47     In   49  --   1.89424585E+02  4.74001518E+01  1.97117096E-01  1.30502085E+01
  48   48   48     In   49  --   1.93950002E+02  4.71108197E+01  3.04094021E-02  1.26063819E+01
------------------------------------------------------------------------------------------------
  Sum                            5.94769414E+03  1.05516077E+03 -2.80101255E-11  3.79999999E+02
```

critic2 took 14.9 s, reading the grids included, with 16 threads (AMD EPYC).

The basins hold 380.000 of the cell's 380 valence electrons, and fill 881.36 of its 881.36 Å³. An atom's charge is the valence count that the calculation gives it, less the electrons N in its basin. Its radius is that of a sphere of the basin's volume.

| Site | Atoms | Fractional position | Valence | N | Charge (e) | Volume (Å³) | Radius (Å) |
| --- | --- | --- | --- | --- | --- | --- | --- |
| Na1 | 1 | 0.994 0.171 0.335 | 7 | 6.188 | +0.812 | 9.61 | 1.32 |
| Na2 | 1 | 0.487 0.019 0.233 | 7 | 6.190 | +0.810 | 9.20 | 1.30 |
| Na3 | 1 | 0.503 0.047 0.479 | 7 | 6.181 | +0.819 | 9.50 | 1.31 |
| Na4 | 1 | 0.995 0.367 0.128 | 7 | 6.158 | +0.842 | 10.00 | 1.34 |
| Na5 | 1 | 0.005 0.661 0.341 | 7 | 6.182 | +0.818 | 9.65 | 1.32 |
| Na6 | 1 | 0.502 0.545 0.204 | 7 | 6.182 | +0.818 | 9.55 | 1.32 |
| Na7 | 1 | 0.503 0.522 0.458 | 7 | 6.183 | +0.817 | 9.23 | 1.30 |
| Na8 | 1 | 0.010 0.852 0.789 | 7 | 6.194 | +0.806 | 8.62 | 1.27 |
| Li1 | 1 | 0.497 0.206 0.633 | 3 | 2.128 | +0.872 | 3.88 | 0.97 |
| Li2 | 1 | 0.986 0.145 0.141 | 3 | 2.151 | +0.849 | 3.46 | 0.94 |
| Li3 | 1 | 0.997 0.476 0.910 | 3 | 2.117 | +0.883 | 4.26 | 1.01 |
| Li4 | 1 | 0.000 0.369 0.483 | 3 | 2.127 | +0.873 | 4.01 | 0.99 |
| Li5 | 1 | 0.507 0.678 0.047 | 3 | 2.146 | +0.854 | 3.27 | 0.92 |
| Li6 | 1 | 0.020 0.862 0.214 | 3 | 2.139 | +0.861 | 3.40 | 0.93 |
| Li7 | 1 | 0.013 0.850 0.508 | 3 | 2.125 | +0.875 | 4.14 | 1.00 |
| Li8 | 1 | 0.019 0.695 0.932 | 3 | 2.139 | +0.861 | 3.72 | 0.96 |
| In1 | 1 | 0.482 0.200 0.022 | 13 | 12.563 | +0.437 | 20.48 | 1.70 |
| In2 | 1 | 0.498 0.346 0.320 | 13 | 12.281 | +0.719 | 21.92 | 1.74 |
| In3 | 1 | 0.491 0.002 0.866 | 13 | 12.839 | +0.161 | 23.65 | 1.78 |
| In4 | 1 | 0.493 0.310 0.795 | 13 | 12.983 | +0.017 | 29.89 | 1.93 |
| In5 | 1 | 0.988 0.158 0.798 | 13 | 12.748 | +0.252 | 23.65 | 1.78 |
| In6 | 1 | 0.493 0.978 0.676 | 13 | 12.861 | +0.139 | 28.49 | 1.89 |
| In7 | 1 | 0.511 0.844 0.357 | 13 | 12.372 | +0.628 | 21.61 | 1.73 |
| In8 | 1 | 0.010 0.632 0.736 | 13 | 12.966 | +0.034 | 27.69 | 1.88 |
| In9 | 1 | 0.508 0.775 0.643 | 13 | 13.050 | -0.050 | 28.07 | 1.89 |
| In10 | 1 | 0.503 0.469 0.689 | 13 | 12.606 | +0.394 | 28.74 | 1.90 |
| Cu1 | 1 | 0.988 0.286 0.934 | 11 | 11.081 | -0.081 | 15.71 | 1.55 |
| Cu2 | 1 | 0.501 0.510 0.018 | 11 | 11.066 | -0.066 | 19.25 | 1.66 |
| Cu3 | 1 | 0.997 0.197 0.522 | 11 | 11.063 | -0.063 | 19.12 | 1.66 |
| Cu4 | 1 | 0.971 0.087 0.963 | 11 | 11.209 | -0.209 | 14.93 | 1.53 |
| Cu5 | 1 | 0.070 0.880 0.980 | 11 | 10.859 | +0.141 | 13.82 | 1.49 |
| Cu6 | 1 | 0.593 0.847 0.085 | 11 | 10.863 | +0.137 | 14.16 | 1.50 |
| Cu7 | 1 | 0.452 0.015 0.040 | 11 | 11.006 | -0.006 | 12.91 | 1.46 |
| Cu8 | 1 | 0.007 0.697 0.151 | 11 | 11.024 | -0.024 | 16.75 | 1.59 |
| Cu9 | 1 | 0.006 0.673 0.546 | 11 | 10.991 | +0.009 | 15.78 | 1.56 |
| Cu10 | 1 | 0.514 0.708 0.815 | 11 | 11.306 | -0.306 | 19.93 | 1.68 |
| P1 | 1 | 0.951 0.979 0.096 | 5 | 6.071 | -1.071 | 23.32 | 1.77 |
| P2 | 1 | 0.490 0.217 0.199 | 5 | 6.651 | -1.651 | 36.10 | 2.05 |
| P3 | 1 | 0.002 0.456 0.325 | 5 | 6.563 | -1.563 | 37.46 | 2.08 |
| P4 | 1 | 0.498 0.250 0.470 | 5 | 6.403 | -1.403 | 33.07 | 1.99 |
| P5 | 1 | 0.994 0.089 0.634 | 5 | 6.193 | -1.193 | 28.33 | 1.89 |
| P6 | 1 | 0.492 0.368 0.957 | 5 | 6.066 | -1.066 | 25.19 | 1.82 |
| P7 | 1 | 0.004 0.573 0.055 | 5 | 6.401 | -1.401 | 29.76 | 1.92 |
| P8 | 1 | 0.509 0.751 0.206 | 5 | 6.258 | -1.258 | 26.67 | 1.85 |
| P9 | 1 | 0.011 0.955 0.368 | 5 | 6.596 | -1.596 | 37.62 | 2.08 |
| P10 | 1 | 0.507 0.717 0.477 | 5 | 6.222 | -1.222 | 28.07 | 1.89 |
| P11 | 1 | 0.004 0.520 0.593 | 5 | 6.150 | -1.150 | 29.46 | 1.92 |
| P12 | 1 | 0.542 0.812 0.928 | 5 | 6.162 | -1.162 | 24.24 | 1.80 |

For an error bar the charges were found again in r²SCAN with lighter settings: 500 eV, a 6×2×2 mesh, a grid of 60×200×216 points and no rVV10.

```
* Integrated atomic properties
# Integrable properties 1 to 4
# Id   cp   ncp   Name  Z   mult     Volume            Pop             Lap          electrons
  1    1    1      Li   3   --   2.64648198E+01  2.13028178E+00  8.58223359E-02  2.12989060E+00
  2    2    2      Li   3   --   2.34676659E+01  2.15156047E+00 -7.07090552E-03  2.15130088E+00
  3    3    3      Li   3   --   2.88091091E+01  2.11662830E+00  1.12924260E-01  2.11691929E+00
  4    4    4      Li   3   --   2.71209924E+01  2.12715253E+00  1.22086849E-03  2.12701769E+00
  5    5    5      Li   3   --   2.21404986E+01  2.14460696E+00 -6.85956784E-01  2.14536915E+00
  6    6    6      Li   3   --   2.31151427E+01  2.13971471E+00  2.81133192E-02  2.13980475E+00
  7    7    7      Li   3   --   2.81610357E+01  2.12612622E+00 -2.27354326E-03  2.12534948E+00
  8    8    8      Li   3   --   2.52435756E+01  2.13977022E+00 -2.40425545E-03  2.13927136E+00
  9    9    9      Na   11  --   6.49724027E+01  1.01574473E+01 -7.36070369E-03  6.18659646E+00
  10   10   10     Na   11  --   6.21471232E+01  1.02079958E+01  1.62750808E-01  6.18882220E+00
  11   11   11     Na   11  --   6.41790868E+01  1.00305489E+01  3.55563399E-02  6.17966909E+00
  12   12   12     Na   11  --   6.74921811E+01  9.96381297E+00 -5.26416377E-02  6.15618373E+00
  13   13   13     Na   11  --   6.51944762E+01  1.00824560E+01  1.01155677E-02  6.18104868E+00
  14   14   14     Na   11  --   6.46240820E+01  1.05982413E+01  1.02390036E+00  6.18122667E+00
  15   15   15     Na   11  --   6.23895361E+01  1.01699458E+01  2.52503305E-02  6.18174279E+00
  16   16   16     Na   11  --   5.83305093E+01  1.00109948E+01 -7.00459428E-02  6.19390843E+00
  17   17   17     P    15  --   1.57776510E+02  1.62935910E+01  4.40440633E-02  6.08800965E+00
  18   18   18     P    15  --   2.43826773E+02  1.63098405E+01  3.48871727E+00  6.65314737E+00
  19   19   19     P    15  --   2.52762895E+02  1.66991353E+01  5.68297726E-02  6.56597966E+00
  20   20   20     P    15  --   2.23057911E+02  1.64028331E+01  2.11435811E-01  6.40614942E+00
  21   21   21     P    15  --   1.91576231E+02  1.64595140E+01 -2.90970389E-02  6.19642957E+00
  22   22   22     P    15  --   1.69738585E+02  1.56461806E+01  7.67701297E-01  6.07107974E+00
  23   23   23     P    15  --   2.00995269E+02  1.62292628E+01 -7.10126942E-01  6.40926131E+00
  24   24   24     P    15  --   1.80295591E+02  1.58655202E+01  6.99072444E-02  6.26427511E+00
  25   25   25     P    15  --   2.53745095E+02  1.64276674E+01 -4.61183304E-03  6.59719078E+00
  26   26   26     P    15  --   1.89684930E+02  1.58847497E+01 -2.57591883E-01  6.22593631E+00
  27   27   27     P    15  --   1.98983188E+02  1.66102251E+01 -1.51921862E-01  6.15439822E+00
  28   28   28     P    15  --   1.63695484E+02  1.56931663E+01  4.30274631E-01  6.16941672E+00
  29   29   29     Cu   29  --   1.06202240E+02  2.96519752E+01 -1.15503486E-01  1.10805882E+01
  30   30   30     Cu   29  --   1.29519724E+02  4.74775621E+01  1.60765671E-02  1.10622341E+01
  31   31   31     Cu   29  --   1.28939564E+02  2.81373814E+01 -1.48776305E-01  1.10606904E+01
  32   32   32     Cu   29  --   1.00568392E+02  2.83757841E+01 -1.87290104E-01  1.12014733E+01
  33   33   33     Cu   29  --   9.32406897E+01  2.83012642E+01 -3.44887707E-02  1.08547676E+01
  34   34   34     Cu   29  --   9.52345578E+01  2.73918674E+01  1.74464955E-01  1.08541819E+01
  35   35   35     Cu   29  --   8.70028132E+01  2.85153816E+01 -3.86405701E+00  1.10042240E+01
  36   36   36     Cu   29  --   1.12764715E+02  2.74656286E+01 -5.18080311E-02  1.10202180E+01
  37   37   37     Cu   29  --   1.06562239E+02  2.78435786E+01 -1.18005802E-01  1.09907462E+01
  38   38   38     Cu   29  --   1.34538814E+02  2.84659137E+01  5.38788504E-02  1.12993947E+01
  39   39   39     In   49  --   1.37991227E+02  6.56221850E+01 -2.11166831E-01  1.25565251E+01
  40   40   40     In   49  --   1.47561801E+02  5.36438513E+01 -1.84811893E-02  1.22810534E+01
  41   41   41     In   49  --   1.59546444E+02  4.69675541E+01  6.74667555E-01  1.28381713E+01
  42   42   42     In   49  --   2.01634657E+02  4.73048033E+01 -5.28017279E-01  1.29768776E+01
  43   43   43     In   49  --   1.59426534E+02  4.66994203E+01  1.53687221E-02  1.27488617E+01
  44   44   44     In   49  --   1.91719184E+02  4.71591851E+01  8.37304270E-02  1.28573122E+01
  45   45   45     In   49  --   1.45624296E+02  4.69849286E+01  8.73648563E-02  1.23701195E+01
  46   46   46     In   49  --   1.86746760E+02  4.71366983E+01  7.70958639E-02  1.29669279E+01
  47   47   47     In   49  --   1.89007053E+02  4.77775454E+01  8.74027047E-03  1.30415443E+01
  48   48   48     In   49  --   1.93871739E+02  4.80315916E+01 -4.87254217E-01  1.26086919E+01
------------------------------------------------------------------------------------------------
  Sum                            5.94769414E+03  1.09177307E+03 -3.52624041E-11  3.79999998E+02
```

critic2 took 9.9 s, reading the grids included, with 16 threads (AMD EPYC).

The error bar is the size of the change in each element's mean. It covers the settings, but neither the functional nor the choice of how to divide space.

| Element | First run (e) | Lighter settings (e) | ± |
| --- | --- | --- | --- |
| Na | +0.818 | +0.819 | 0.001 |
| Li | +0.866 | +0.866 | 0.000 |
| In | +0.273 | +0.275 | 0.002 |
| Cu | -0.047 | -0.043 | 0.004 |
| P | -1.311 | -1.317 | 0.005 |

Hirshfeld's rule divides space otherwise. It shares the density at each point among the atoms in proportion to their free, neutral densities, and usually gives smaller charges. Here it was applied to the smooth valence density of the first run.

```
* Integrated atomic properties
# Integrable properties 1 to 4
# Id   cp   ncp   Name  Z   mult     Volume            Pop             Lap          electrons
  1    1    1      Li   3   --   8.88488211E+01  2.96003238E+00  1.14909710E+00  2.92733030E+00
  2    2    2      Li   3   --   7.22785614E+01  2.99962773E+00  1.19956285E+00  2.95923221E+00
  3    3    3      Li   3   --   9.66987283E+01  2.93835535E+00  1.16215214E+00  2.90972834E+00
  4    4    4      Li   3   --   9.31007419E+01  2.94427701E+00  1.10537731E+00  2.91570507E+00
  5    5    5      Li   3   --   6.59541856E+01  2.99816501E+00  1.30881741E+00  2.96150918E+00
  6    6    6      Li   3   --   6.73423502E+01  2.98407125E+00  1.27363780E+00  2.94524065E+00
  7    7    7      Li   3   --   8.99728443E+01  2.95772897E+00  1.11285710E+00  2.92699398E+00
  8    8    8      Li   3   --   7.85742395E+01  2.98394911E+00  1.22974977E+00  2.95544832E+00
  9    9    9      Na   11  --   1.17596536E+02  1.07517912E+01  5.11326332E-01  6.82942216E+00
  10   10   10     Na   11  --   1.09539202E+02  1.08470628E+01  4.24406186E-01  6.83457364E+00
  11   11   11     Na   11  --   1.19330517E+02  1.08595220E+01  5.39566623E-01  6.83604572E+00
  12   12   12     Na   11  --   1.22078500E+02  1.07877477E+01  6.96479225E-01  6.82017510E+00
  13   13   13     Na   11  --   1.16577003E+02  1.07536368E+01  6.14023077E-01  6.82461158E+00
  14   14   14     Na   11  --   1.17934266E+02  1.08306534E+01  6.34115185E-01  6.83525458E+00
  15   15   15     Na   11  --   1.14755084E+02  1.07687855E+01  4.98727438E-01  6.84203459E+00
  16   16   16     Na   11  --   9.99057720E+01  1.10319893E+01  6.89537044E-01  6.89169920E+00
  17   17   17     P    15  --   1.17132860E+02  1.50337632E+01  9.33296821E-01  5.28086409E+00
  18   18   18     P    15  --   1.51291675E+02  1.52919004E+01 -7.16217349E-01  5.36093722E+00
  19   19   19     P    15  --   1.56566546E+02  1.56775141E+01 -6.90382552E-01  5.33416151E+00
  20   20   20     P    15  --   1.43001688E+02  1.51620981E+01 -7.97446618E-02  5.31711039E+00
  21   21   21     P    15  --   1.36848661E+02  1.50133347E+01 -1.54823332E-01  5.23824125E+00
  22   22   22     P    15  --   1.25832398E+02  1.52867008E+01  5.13771136E-01  5.24167835E+00
  23   23   23     P    15  --   1.34276942E+02  1.54955289E+01  2.23921350E-01  5.33167843E+00
  24   24   24     P    15  --   1.26971837E+02  1.52290164E+01  2.89698967E-01  5.27872378E+00
  25   25   25     P    15  --   1.54440877E+02  1.52414786E+01 -7.32923947E-01  5.31505436E+00
  26   26   26     P    15  --   1.33319427E+02  1.50916309E+01  9.28203841E-02  5.26419511E+00
  27   27   27     P    15  --   1.40311954E+02  1.55163322E+01 -4.34670929E-02  5.24381972E+00
  28   28   28     P    15  --   1.21361400E+02  1.52607201E+01  5.42672819E-01  5.26645241E+00
  29   29   29     Cu   29  --   9.79166097E+01  2.84543140E+01 -1.29085781E+00  1.09308070E+01
  30   30   30     Cu   29  --   1.11601075E+02  2.79329815E+01 -1.80389052E+00  1.09054962E+01
  31   31   31     Cu   29  --   1.13191119E+02  2.84530575E+01 -1.70046108E+00  1.09215223E+01
  32   32   32     Cu   29  --   9.21425510E+01  2.83468335E+01 -9.25041498E-01  1.09671863E+01
  33   33   33     Cu   29  --   9.19933734E+01  3.24752460E+01 -1.30950589E+00  1.08833437E+01
  34   34   34     Cu   29  --   9.37062805E+01  2.83220582E+01 -1.27134420E+00  1.08762626E+01
  35   35   35     Cu   29  --   8.51085495E+01  2.84480050E+01 -1.26337914E+00  1.09147074E+01
  36   36   36     Cu   29  --   1.03576048E+02  2.75968663E+01 -1.65321677E+00  1.09029138E+01
  37   37   37     Cu   29  --   1.01784977E+02  2.77718198E+01 -1.47356096E+00  1.09177951E+01
  38   38   38     Cu   29  --   1.12215634E+02  2.95937977E+01 -1.40943257E+00  1.09557052E+01
  39   39   39     In   49  --   1.51384641E+02  4.81356163E+01  3.71986667E-01  1.29168021E+01
  40   40   40     In   49  --   1.72079429E+02  4.74050571E+01 -3.46551812E-01  1.27822168E+01
  41   41   41     In   49  --   1.60443054E+02  4.72984407E+01  4.56418677E-01  1.29766470E+01
  42   42   42     In   49  --   1.87046201E+02  4.72495061E+01 -1.17269863E-01  1.29734959E+01
  43   43   43     In   49  --   1.67482239E+02  4.73023277E+01  1.52909371E-01  1.29407456E+01
  44   44   44     In   49  --   1.83278467E+02  4.72930956E+01 -2.48662572E-01  1.29255417E+01
  45   45   45     In   49  --   1.64981608E+02  4.73049934E+01 -4.81510273E-01  1.28037469E+01
  46   46   46     In   49  --   1.72763232E+02  4.74074313E+01  1.75877325E-01  1.29840118E+01
  47   47   47     In   49  --   1.74346643E+02  4.73235281E+01 -1.45766613E-02  1.29836132E+01
  48   48   48     In   49  --   1.98808797E+02  4.73483824E+01 -1.75985551E-01  1.28495173E+01
------------------------------------------------------------------------------------------------
  Sum                            5.94769414E+03  1.05516077E+03  3.65124597E-13  3.79999999E+02
```

critic2 took 44.7 s, reading the grids included, with 16 threads (AMD EPYC).

| Element | Valence | Mean N | Hirshfeld charge (e) | Bader charge (e) |
| --- | --- | --- | --- | --- |
| Na | 7 | 6.839 | +0.161 | +0.818 |
| Li | 3 | 2.938 | +0.062 | +0.866 |
| In | 13 | 12.914 | +0.086 | +0.273 |
| Cu | 11 | 10.918 | +0.082 | -0.047 |
| P | 5 | 5.289 | -0.289 | -1.311 |

The nominal charges are oxidation states that were assumed with the composition, and not calculated, so they need not be this structure's. Against them the mean Bader charges are Na +0.82 for +1 (82%), Li +0.87 for +1 (87%), In +0.27 for +1 (27%), Cu -0.05 for +1 (the opposite sign) and P -1.31 for -3 (44%).

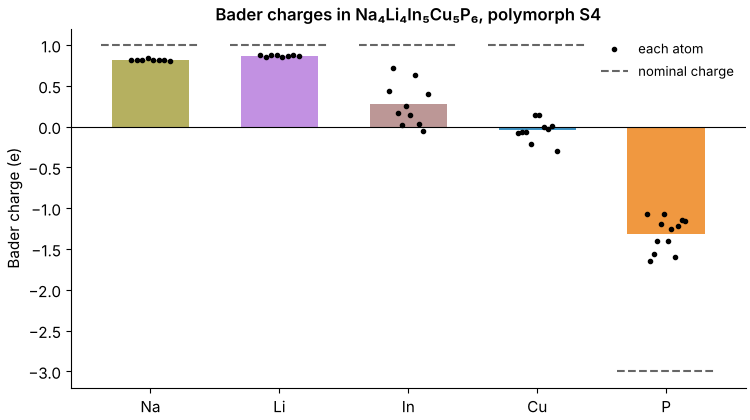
The Bader charge of each atom (dots) and each element's mean (bars), with the assumed nominal charges (dashed).

Neighbours are pairs with no third atom in the sphere that they span, and within 1.2 times either atom's nearest distance, with each distance scaled by the two covalent radii. A contact with under a fifth of the density of the densest one between the same elements is left out, as is one whose line dips twice. Along each pair's straight line the density of all electrons was interpolated, and its least value found. That lies close to the bond critical point of an unbent bond. It is low where closed shells touch, and higher where electrons are shared. Its place divides the distance into two radii.

| Pair | Distance (Å) | In the cell | Least density (e/Å³) | First radius (Å) | Second radius (Å) |
| --- | --- | --- | --- | --- | --- |
| Cu2–P6 | 2.241 | 1 | 0.563 | 1.05 | 1.19 |
| Cu7–P1 | 2.255 | 1 | 0.548 | 1.08 | 1.17 |
| Cu7–P1 | 2.256 | 1 | 0.555 | 1.08 | 1.17 |
| Cu10–P12 | 2.268 | 1 | 0.548 | 1.07 | 1.20 |
| Cu2–P7 | 2.283 | 1 | 0.535 | 1.07 | 1.21 |
| Cu2–P7 | 2.287 | 1 | 0.531 | 1.07 | 1.21 |
| Cu5–P12 | 2.295 | 1 | 0.518 | 1.08 | 1.22 |
| Cu3–P5 | 2.299 | 1 | 0.513 | 1.08 | 1.22 |
| Cu3–P4 | 2.301 | 1 | 0.516 | 1.08 | 1.22 |
| Cu8–P7 | 2.302 | 1 | 0.519 | 1.08 | 1.22 |
| Cu3–P4 | 2.305 | 1 | 0.512 | 1.08 | 1.22 |
| Cu5–P1 | 2.312 | 1 | 0.495 | 1.11 | 1.20 |
| Cu8–P8 | 2.321 | 1 | 0.489 | 1.09 | 1.23 |
| Cu9–P11 | 2.322 | 1 | 0.492 | 1.09 | 1.23 |
| Cu8–P8 | 2.324 | 1 | 0.491 | 1.09 | 1.23 |
| Cu6–P8 | 2.327 | 1 | 0.486 | 1.09 | 1.23 |
| Cu9–P10 | 2.357 | 1 | 0.462 | 1.11 | 1.25 |
| Cu9–P10 | 2.358 | 1 | 0.461 | 1.11 | 1.25 |
| Cu1–P6 | 2.367 | 1 | 0.462 | 1.11 | 1.25 |
| Cu1–P6 | 2.377 | 1 | 0.454 | 1.12 | 1.26 |
| Cu6–P1 | 2.385 | 1 | 0.434 | 1.12 | 1.26 |
| Cu6–P12 | 2.432 | 1 | 0.395 | 1.14 | 1.29 |
| Cu5–P12 | 2.471 | 1 | 0.381 | 1.14 | 1.33 |
| Cu4–P1 | 2.536 | 1 | 0.338 | 1.17 | 1.37 |
| In7–P9 | 2.574 | 1 | 0.416 | 1.26 | 1.31 |
| In2–P3 | 2.576 | 1 | 0.415 | 1.26 | 1.31 |
| In2–P3 | 2.578 | 1 | 0.414 | 1.26 | 1.31 |
| In7–P10 | 2.579 | 1 | 0.422 | 1.24 | 1.34 |
| In4–P6 | 2.584 | 1 | 0.391 | 1.27 | 1.32 |
| In2–P2 | 2.593 | 1 | 0.399 | 1.27 | 1.32 |
| In10–P11 | 2.593 | 1 | 0.409 | 1.24 | 1.35 |
| In10–P11 | 2.597 | 1 | 0.406 | 1.25 | 1.35 |
| In7–P9 | 2.598 | 1 | 0.401 | 1.27 | 1.32 |
| In1–P6 | 2.629 | 1 | 0.364 | 1.29 | 1.34 |
| In9–P10 | 2.633 | 1 | 0.355 | 1.29 | 1.34 |
| In7–P8 | 2.642 | 1 | 0.383 | 1.27 | 1.37 |
| In6–P5 | 2.652 | 1 | 0.368 | 1.27 | 1.38 |
| In2–P4 | 2.657 | 1 | 0.369 | 1.28 | 1.38 |
| In6–P5 | 2.662 | 1 | 0.362 | 1.28 | 1.38 |
| In5–P5 | 2.671 | 1 | 0.360 | 1.28 | 1.39 |
| In1–P2 | 2.684 | 1 | 0.339 | 1.29 | 1.40 |
| In8–P11 | 2.691 | 1 | 0.326 | 1.29 | 1.40 |
| In8–Cu10 | 2.582 | 1 | 0.322 | 1.37 | 1.21 |
| In8–Cu10 | 2.587 | 1 | 0.320 | 1.37 | 1.22 |
| In3–Cu7 | 2.635 | 1 | 0.287 | 1.37 | 1.26 |
| In1–Cu7 | 2.675 | 1 | 0.275 | 1.39 | 1.28 |
| In5–Cu4 | 2.701 | 1 | 0.273 | 1.40 | 1.30 |
| In1–Cu1 | 2.712 | 1 | 0.261 | 1.41 | 1.30 |
| In3–Cu4 | 2.713 | 1 | 0.268 | 1.41 | 1.30 |
| In1–Cu4 | 2.728 | 1 | 0.262 | 1.42 | 1.31 |
| In1–Cu1 | 2.733 | 1 | 0.254 | 1.42 | 1.31 |
| In5–Cu1 | 2.751 | 1 | 0.240 | 1.46 | 1.29 |
| In1–Cu4 | 2.764 | 1 | 0.253 | 1.44 | 1.33 |
| In9–Cu10 | 2.781 | 1 | 0.249 | 1.47 | 1.31 |
| In3–Cu4 | 2.850 | 1 | 0.219 | 1.48 | 1.37 |
| In9–Cu9 | 2.893 | 1 | 0.201 | 1.48 | 1.42 |
| In9–Cu9 | 2.906 | 1 | 0.196 | 1.48 | 1.42 |
| In4–Cu1 | 2.932 | 1 | 0.194 | 1.52 | 1.41 |
| In8–Cu9 | 2.941 | 1 | 0.185 | 1.50 | 1.44 |
| In4–Cu1 | 2.959 | 1 | 0.187 | 1.54 | 1.42 |
| In3–Cu5 | 2.985 | 1 | 0.172 | 1.52 | 1.46 |
| Cu4–Cu7 | 2.492 | 1 | 0.303 | 1.25 | 1.25 |
| Cu5–Cu6 | 2.542 | 1 | 0.273 | 1.27 | 1.27 |
| Cu6–Cu7 | 2.589 | 1 | 0.252 | 1.29 | 1.29 |
| Cu4–Cu7 | 2.604 | 1 | 0.264 | 1.28 | 1.33 |
| Cu5–Cu7 | 2.633 | 1 | 0.250 | 1.32 | 1.32 |
| Cu5–Cu6 | 2.688 | 1 | 0.215 | 1.37 | 1.32 |
| Cu1–Cu4 | 2.904 | 1 | 0.181 | 1.45 | 1.45 |
| Cu6–Cu8 | 2.923 | 1 | 0.175 | 1.46 | 1.46 |
| Cu4–Cu5 | 3.021 | 1 | 0.150 | 1.51 | 1.51 |
| In10–In4 | 2.792 | 1 | 0.326 | 1.40 | 1.40 |
| In3–In6 | 2.884 | 1 | 0.297 | 1.44 | 1.44 |
| In6–In9 | 2.973 | 1 | 0.249 | 1.49 | 1.49 |
| In4–In5 | 2.981 | 1 | 0.232 | 1.49 | 1.49 |
| In4–In5 | 2.986 | 1 | 0.231 | 1.49 | 1.49 |
| In3–In5 | 3.177 | 1 | 0.168 | 1.59 | 1.59 |
| In10–In8 | 3.185 | 1 | 0.157 | 1.59 | 1.59 |
| In10–In8 | 3.190 | 1 | 0.157 | 1.59 | 1.59 |
| In8–In9 | 3.199 | 1 | 0.171 | 1.57 | 1.63 |
| In3–In5 | 3.218 | 1 | 0.154 | 1.61 | 1.61 |
| In8–In9 | 3.233 | 1 | 0.164 | 1.58 | 1.65 |
| Li2–P2 | 2.437 | 1 | 0.152 | 0.80 | 1.63 |
| Li2–P2 | 2.447 | 1 | 0.149 | 0.81 | 1.64 |
| Li6–P1 | 2.485 | 1 | 0.125 | 0.82 | 1.66 |
| Li2–P1 | 2.487 | 1 | 0.124 | 0.82 | 1.67 |
| Li5–P7 | 2.533 | 1 | 0.126 | 0.84 | 1.70 |
| Li5–P7 | 2.534 | 1 | 0.125 | 0.84 | 1.70 |
| Li1–P4 | 2.543 | 1 | 0.114 | 0.84 | 1.70 |
| Li6–P8 | 2.556 | 1 | 0.115 | 0.84 | 1.71 |
| Li8–P7 | 2.562 | 1 | 0.120 | 0.82 | 1.74 |
| Li8–P12 | 2.576 | 1 | 0.106 | 0.85 | 1.73 |
| Li7–P9 | 2.596 | 1 | 0.115 | 0.83 | 1.77 |
| Li3–P7 | 2.597 | 1 | 0.108 | 0.83 | 1.77 |
| Li6–P8 | 2.598 | 1 | 0.110 | 0.83 | 1.77 |
| Li5–P8 | 2.621 | 1 | 0.103 | 0.86 | 1.76 |
| Li1–P5 | 2.624 | 1 | 0.095 | 0.87 | 1.76 |
| Li1–P5 | 2.632 | 1 | 0.095 | 0.87 | 1.76 |
| Li3–P6 | 2.642 | 1 | 0.093 | 0.85 | 1.80 |
| Li4–P4 | 2.648 | 1 | 0.100 | 0.85 | 1.80 |
| Li5–P12 | 2.648 | 1 | 0.101 | 0.85 | 1.80 |
| Li3–P6 | 2.649 | 1 | 0.093 | 0.85 | 1.80 |
| Li4–P4 | 2.665 | 1 | 0.097 | 0.85 | 1.81 |
| Li6–P9 | 2.690 | 1 | 0.098 | 0.86 | 1.83 |
| Li8–P12 | 2.695 | 1 | 0.093 | 0.86 | 1.83 |
| Li4–P3 | 2.700 | 1 | 0.097 | 0.86 | 1.84 |
| Li4–P11 | 2.751 | 1 | 0.074 | 0.88 | 1.87 |
| Li7–P10 | 2.825 | 1 | 0.079 | 0.88 | 1.95 |
| Li7–P10 | 2.830 | 1 | 0.078 | 0.88 | 1.95 |
| Li5–Cu2 | 2.463 | 1 | 0.117 | 0.84 | 1.63 |
| Li5–Cu6 | 2.524 | 1 | 0.099 | 0.88 | 1.64 |
| Li4–Cu3 | 2.546 | 1 | 0.097 | 0.87 | 1.68 |
| Li6–Cu8 | 2.551 | 1 | 0.101 | 0.87 | 1.68 |
| Li5–Cu8 | 2.567 | 1 | 0.100 | 0.87 | 1.69 |
| Li5–Cu8 | 2.577 | 1 | 0.098 | 0.88 | 1.70 |
| Li6–Cu6 | 2.612 | 1 | 0.097 | 0.89 | 1.72 |
| Li7–Cu9 | 2.618 | 1 | 0.087 | 0.89 | 1.73 |
| Li1–Cu3 | 2.621 | 1 | 0.093 | 0.86 | 1.76 |
| Li1–Cu3 | 2.627 | 1 | 0.093 | 0.87 | 1.76 |
| Li3–Cu2 | 2.640 | 1 | 0.089 | 0.87 | 1.77 |
| Li3–Cu2 | 2.654 | 1 | 0.088 | 0.88 | 1.78 |
| Li8–Cu10 | 2.681 | 1 | 0.081 | 0.91 | 1.77 |
| Li8–Cu10 | 2.707 | 1 | 0.081 | 0.89 | 1.81 |
| Li3–Cu1 | 2.767 | 1 | 0.073 | 0.91 | 1.85 |
| Li8–Cu5 | 2.768 | 1 | 0.074 | 0.91 | 1.85 |
| Li2–Cu4 | 2.805 | 1 | 0.077 | 0.93 | 1.88 |
| Li6–Cu6 | 3.045 | 1 | 0.064 | 0.97 | 2.07 |
| Li2–Cu7 | 3.072 | 1 | 0.076 | 0.95 | 2.12 |
| Na7–P10 | 2.827 | 1 | 0.102 | 1.13 | 1.70 |
| Na2–P1 | 2.860 | 1 | 0.098 | 1.14 | 1.72 |
| Na7–P11 | 2.871 | 1 | 0.089 | 1.15 | 1.72 |
| Na7–P11 | 2.874 | 1 | 0.089 | 1.15 | 1.72 |
| Na8–P12 | 2.887 | 1 | 0.098 | 1.13 | 1.76 |
| Na2–P2 | 2.901 | 1 | 0.100 | 1.13 | 1.77 |
| Na3–P9 | 2.907 | 1 | 0.088 | 1.16 | 1.74 |
| Na3–P4 | 2.929 | 1 | 0.093 | 1.14 | 1.79 |
| Na1–P2 | 2.941 | 1 | 0.091 | 1.15 | 1.79 |
| Na2–P9 | 2.958 | 1 | 0.087 | 1.15 | 1.80 |
| Na5–P3 | 2.964 | 1 | 0.087 | 1.16 | 1.81 |
| Na1–P2 | 2.967 | 1 | 0.087 | 1.16 | 1.81 |
| Na6–P8 | 2.974 | 1 | 0.083 | 1.16 | 1.81 |
| Na3–P9 | 2.978 | 1 | 0.077 | 1.16 | 1.82 |
| Na5–P10 | 2.993 | 1 | 0.078 | 1.17 | 1.83 |
| Na5–P10 | 2.998 | 1 | 0.077 | 1.17 | 1.83 |
| Na7–P3 | 3.000 | 1 | 0.080 | 1.17 | 1.83 |
| Na6–P3 | 3.006 | 1 | 0.077 | 1.17 | 1.83 |
| Na7–P3 | 3.012 | 1 | 0.078 | 1.17 | 1.84 |
| Na6–P3 | 3.015 | 1 | 0.076 | 1.18 | 1.84 |
| Na2–P1 | 3.047 | 1 | 0.077 | 1.19 | 1.86 |
| Na6–P7 | 3.055 | 1 | 0.076 | 1.19 | 1.86 |
| Na6–P7 | 3.061 | 1 | 0.076 | 1.19 | 1.87 |
| Na8–P12 | 3.064 | 1 | 0.076 | 1.19 | 1.87 |
| Na1–P4 | 3.090 | 1 | 0.074 | 1.21 | 1.88 |
| Na1–P4 | 3.092 | 1 | 0.073 | 1.21 | 1.89 |
| Na2–P9 | 3.096 | 1 | 0.068 | 1.21 | 1.89 |
| Na3–P5 | 3.120 | 1 | 0.065 | 1.22 | 1.90 |
| Na5–P8 | 3.149 | 1 | 0.067 | 1.20 | 1.95 |
| Na1–P9 | 3.156 | 1 | 0.062 | 1.20 | 1.96 |
| Na4–P2 | 3.157 | 1 | 0.062 | 1.20 | 1.96 |
| Na5–P8 | 3.158 | 1 | 0.064 | 1.20 | 1.96 |
| Na4–P2 | 3.159 | 1 | 0.061 | 1.20 | 1.96 |
| Na4–P7 | 3.161 | 1 | 0.061 | 1.20 | 1.96 |
| Na3–P5 | 3.175 | 1 | 0.059 | 1.24 | 1.94 |
| Na4–P3 | 3.243 | 1 | 0.055 | 1.23 | 2.01 |
| Na4–P6 | 3.276 | 1 | 0.047 | 1.24 | 2.03 |
| Na4–P6 | 3.285 | 1 | 0.047 | 1.25 | 2.04 |
| Li2–In1 | 2.797 | 1 | 0.083 | 0.90 | 1.90 |
| Li2–In1 | 2.829 | 1 | 0.079 | 0.91 | 1.92 |
| Li1–In4 | 2.872 | 1 | 0.070 | 0.92 | 1.95 |
| Li6–In7 | 2.950 | 1 | 0.072 | 0.94 | 2.01 |
| Li6–In7 | 2.998 | 1 | 0.067 | 0.96 | 2.04 |
| Li7–In7 | 3.046 | 1 | 0.064 | 0.94 | 2.10 |
| Li7–In7 | 3.048 | 1 | 0.064 | 0.94 | 2.10 |
| Li7–In9 | 3.062 | 1 | 0.060 | 0.95 | 2.11 |
| Li7–In9 | 3.078 | 1 | 0.059 | 0.95 | 2.12 |
| Li8–In8 | 3.093 | 1 | 0.068 | 0.93 | 2.17 |
| Li4–In2 | 3.199 | 1 | 0.060 | 0.99 | 2.21 |
| Li4–In2 | 3.200 | 1 | 0.059 | 0.99 | 2.21 |
| Na6–Cu2 | 2.855 | 1 | 0.079 | 1.20 | 1.66 |
| Na1–Cu3 | 2.859 | 1 | 0.077 | 1.20 | 1.66 |
| Na8–Cu10 | 2.909 | 1 | 0.077 | 1.19 | 1.72 |
| Na2–Cu7 | 2.922 | 1 | 0.074 | 1.20 | 1.72 |
| Na8–Cu5 | 2.922 | 1 | 0.075 | 1.20 | 1.72 |
| Na5–Cu8 | 2.926 | 1 | 0.070 | 1.20 | 1.73 |
| Na8–Cu10 | 2.958 | 1 | 0.071 | 1.21 | 1.75 |
| Na3–Cu3 | 3.002 | 1 | 0.067 | 1.23 | 1.77 |
| Na3–Cu3 | 3.060 | 1 | 0.062 | 1.22 | 1.84 |
| Na5–Cu9 | 3.092 | 1 | 0.061 | 1.24 | 1.86 |
| Na6–Cu8 | 3.096 | 1 | 0.061 | 1.24 | 1.86 |
| Na6–Cu8 | 3.100 | 1 | 0.061 | 1.24 | 1.86 |
| Na4–Cu1 | 3.146 | 1 | 0.049 | 1.26 | 1.89 |
| Na7–Cu9 | 3.244 | 1 | 0.059 | 1.27 | 1.98 |
| Na7–Cu9 | 3.256 | 1 | 0.059 | 1.27 | 1.99 |
| Na4–Cu2 | 3.324 | 1 | 0.043 | 1.30 | 2.03 |
| Na4–Cu2 | 3.331 | 1 | 0.043 | 1.30 | 2.03 |
| Na2–Cu6 | 3.369 | 1 | 0.050 | 1.31 | 2.06 |
| Li5–Li8 | 2.640 | 1 | 0.053 | 1.50 | 1.14 |
| Li5–Li8 | 2.712 | 1 | 0.056 | 1.60 | 1.11 |
| Na8–In3 | 3.119 | 1 | 0.066 | 1.22 | 1.90 |
| Na3–In6 | 3.137 | 1 | 0.058 | 1.25 | 1.88 |
| Na8–In6 | 3.156 | 1 | 0.064 | 1.23 | 1.93 |
| Na2–In7 | 3.160 | 1 | 0.058 | 1.26 | 1.90 |
| Na8–In9 | 3.183 | 1 | 0.063 | 1.24 | 1.94 |
| Na8–In9 | 3.189 | 1 | 0.062 | 1.24 | 1.95 |
| Na1–In2 | 3.239 | 1 | 0.051 | 1.26 | 1.98 |
| Na8–In3 | 3.248 | 1 | 0.055 | 1.27 | 1.98 |
| Na1–In2 | 3.250 | 1 | 0.050 | 1.27 | 1.98 |
| Na8–In8 | 3.263 | 1 | 0.062 | 1.24 | 2.02 |
| Na8–In6 | 3.266 | 1 | 0.053 | 1.27 | 1.99 |
| Na7–In2 | 3.286 | 1 | 0.052 | 1.28 | 2.00 |
| Na5–In7 | 3.328 | 1 | 0.045 | 1.30 | 2.03 |
| Na5–In7 | 3.330 | 1 | 0.046 | 1.30 | 2.03 |
| Na6–In2 | 3.365 | 1 | 0.049 | 1.28 | 2.09 |
| Na3–In7 | 3.459 | 1 | 0.047 | 1.31 | 2.14 |
| Na4–In1 | 3.511 | 1 | 0.041 | 1.33 | 2.18 |
| Na4–In1 | 3.542 | 1 | 0.040 | 1.35 | 2.20 |
| Na4–In2 | 3.548 | 1 | 0.039 | 1.35 | 2.20 |
| Na4–In2 | 3.561 | 1 | 0.038 | 1.32 | 2.24 |
| Na7–In10 | 3.567 | 1 | 0.049 | 1.32 | 2.25 |
| Na1–Li2 | 2.951 | 1 | 0.049 | 1.36 | 1.59 |
| Na2–Li6 | 2.959 | 1 | 0.037 | 1.45 | 1.51 |
| Na7–Li4 | 3.016 | 1 | 0.035 | 1.51 | 1.51 |
| Na7–Li4 | 3.028 | 1 | 0.035 | 1.48 | 1.54 |
| Na2–Li2 | 3.042 | 1 | 0.048 | 1.37 | 1.67 |
| Na6–Li5 | 3.060 | 1 | 0.045 | 1.38 | 1.68 |
| Na2–Li2 | 3.068 | 1 | 0.045 | 1.38 | 1.69 |
| Na8–Li8 | 3.142 | 1 | 0.045 | 1.41 | 1.73 |
| Na2–Li6 | 3.162 | 1 | 0.040 | 1.42 | 1.74 |
| Na4–Li2 | 3.214 | 1 | 0.037 | 1.38 | 1.83 |
| Na3–Li1 | 3.247 | 1 | 0.041 | 1.40 | 1.85 |
| Na3–Li7 | 3.473 | 1 | 0.035 | 1.42 | 2.05 |
| Na3–Li7 | 3.552 | 1 | 0.032 | 1.46 | 2.10 |
| Na4–Li3 | 3.645 | 1 | 0.032 | 1.42 | 2.22 |
| Na5–Na6 | 3.335 | 1 | 0.027 | 1.70 | 1.63 |
| Na1–Na2 | 3.343 | 1 | 0.030 | 1.64 | 1.70 |
| Na5–Na6 | 3.345 | 1 | 0.027 | 1.71 | 1.64 |
| Na1–Na2 | 3.348 | 1 | 0.029 | 1.64 | 1.71 |
| Na5–Na7 | 3.356 | 1 | 0.029 | 1.68 | 1.68 |
| Na5–Na7 | 3.364 | 1 | 0.030 | 1.68 | 1.68 |
| Na1–Na3 | 3.449 | 1 | 0.029 | 1.66 | 1.79 |
| Na4–Na6 | 3.457 | 1 | 0.024 | 1.62 | 1.83 |
| Na4–Na6 | 3.462 | 1 | 0.024 | 1.63 | 1.83 |
| Na1–Na3 | 3.503 | 1 | 0.030 | 1.61 | 1.89 |
| Na2–Na3 | 3.744 | 1 | 0.028 | 2.13 | 1.61 |
| Na6–Na7 | 3.853 | 1 | 0.029 | 1.58 | 2.27 |
| Na4–Na4 | 4.046 | 1 | 0.022 | 2.02 | 2.02 |

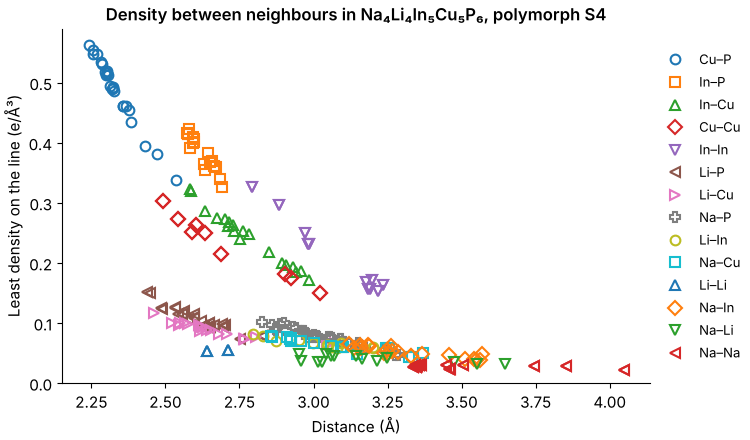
The least electron density on the straight line between each pair of neighbours, against their distance.

This is the density in e/Å³ along the densest contact of each pair of elements, against the share of the way from the first atom to the second.

| Share | Cu–P, 2.24 Å | In–P, 2.58 Å | In–Cu, 2.58 Å | Cu–Cu, 2.49 Å | In–In, 2.79 Å | Li–P, 2.44 Å | Li–Cu, 2.46 Å | Na–P, 2.83 Å | Li–In, 2.80 Å | Na–Cu, 2.86 Å | Li–Li, 2.71 Å | Na–In, 3.12 Å | Na–Li, 2.95 Å | Na–Na, 3.34 Å |
| --- | --- | --- | --- | --- | --- | --- | --- | --- | --- | --- | --- | --- | --- | --- |
| 0.15 | 29.9 | 21.6 | 21.5 | 22.8 | 19 | 1.99 | 1.91 | 6.37 | 1.19 | 6.16 | 1.33 | 4.53 | 5.51 | 3.47 |
| 0.20 | 12.4 | 11.1 | 11 | 8.17 | 8.38 | 0.654 | 0.619 | 2.09 | 0.346 | 2 | 0.391 | 1.33 | 1.72 | 0.936 |
| 0.25 | 4.82 | 4.57 | 4.55 | 2.94 | 3.15 | 0.262 | 0.238 | 0.702 | 0.131 | 0.664 | 0.137 | 0.409 | 0.553 | 0.269 |
| 0.30 | 2.03 | 1.88 | 1.89 | 1.22 | 1.28 | 0.16 | 0.133 | 0.261 | 0.0855 | 0.242 | 0.073 | 0.147 | 0.196 | 0.0917 |
| 0.35 | 1.04 | 0.896 | 0.902 | 0.627 | 0.647 | 0.156 | 0.117 | 0.129 | 0.0847 | 0.113 | 0.0585 | 0.0765 | 0.0867 | 0.0444 |
| 0.40 | 0.683 | 0.549 | 0.529 | 0.403 | 0.423 | 0.189 | 0.131 | 0.102 | 0.0983 | 0.0803 | 0.0561 | 0.0657 | 0.0557 | 0.0331 |
| 0.45 | 0.574 | 0.439 | 0.382 | 0.32 | 0.344 | 0.241 | 0.16 | 0.12 | 0.121 | 0.0841 | 0.0563 | 0.0765 | 0.0493 | 0.0305 |
| 0.50 | 0.572 | 0.425 | 0.328 | 0.303 | 0.326 | 0.313 | 0.204 | 0.164 | 0.156 | 0.106 | 0.0565 | 0.1 | 0.05 | 0.0303 |
| 0.55 | 0.63 | 0.464 | 0.328 | 0.327 | 0.35 | 0.407 | 0.271 | 0.232 | 0.214 | 0.146 | 0.0562 | 0.14 | 0.0517 | 0.0309 |
| 0.60 | 0.718 | 0.54 | 0.388 | 0.415 | 0.434 | 0.525 | 0.398 | 0.33 | 0.327 | 0.212 | 0.0558 | 0.211 | 0.0544 | 0.0338 |
| 0.65 | 0.814 | 0.641 | 0.568 | 0.637 | 0.658 | 0.654 | 0.661 | 0.463 | 0.583 | 0.346 | 0.058 | 0.357 | 0.0565 | 0.0453 |
| 0.70 | 0.927 | 0.751 | 1.05 | 1.21 | 1.29 | 0.785 | 1.3 | 0.619 | 1.25 | 0.659 | 0.0723 | 0.727 | 0.0644 | 0.0924 |
| 0.75 | 1.23 | 0.898 | 2.48 | 2.89 | 3.15 | 0.982 | 3.1 | 0.784 | 3.13 | 1.54 | 0.136 | 1.82 | 0.0993 | 0.27 |
| 0.80 | 2.9 | 1.54 | 6.98 | 8.01 | 8.37 | 1.94 | 8.47 | 1.13 | 8.31 | 4.47 | 0.389 | 5.31 | 0.262 | 0.935 |
| 0.85 | 11.5 | 5.99 | 20.4 | 22.4 | 19 | 7.84 | 23.2 | 3.76 | 18.8 | 14.7 | 1.33 | 14.7 | 0.949 | 3.47 |

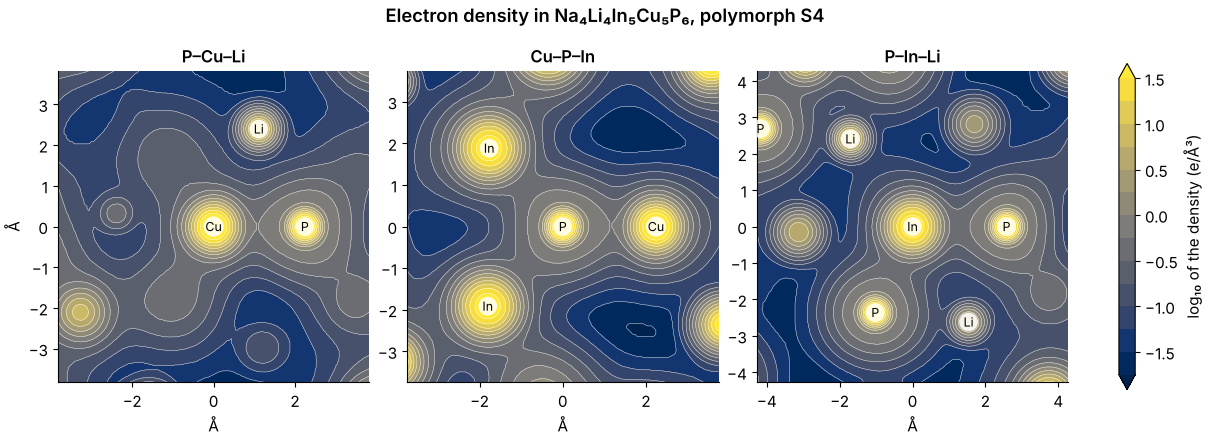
The density of all electrons in planes through P–Cu–Li, Cu–P–In and P–In–Li, with contours a quarter of a decade apart. Atoms within 0.35 Å of a plane are labelled.

The electron localisation function, ELF, is near 1 where electrons pair, 0.5 in a uniform gas, and near 0 between closed shells. It was found from the smooth valence orbitals on a grid of 24×90×90 points, so it is only qualitative near a nucleus, and means nothing inside the cores. These are its values along the same lines.

| Share | Cu–P | In–P | In–Cu | Cu–Cu | In–In | Li–P | Li–Cu | Na–P | Li–In | Na–Cu | Li–Li | Na–In | Na–Li | Na–Na |
| --- | --- | --- | --- | --- | --- | --- | --- | --- | --- | --- | --- | --- | --- | --- |
| 0.25 | 0.12 | 0.13 | 0.15 | 0.17 | 0.18 | 0.06 | 0.14 | 0.30 | 0.01 | 0.31 | 0.00 | 0.25 | 0.30 | 0.20 |
| 0.30 | 0.18 | 0.22 | 0.24 | 0.21 | 0.26 | 0.02 | 0.00 | 0.12 | 0.02 | 0.13 | 0.01 | 0.06 | 0.11 | 0.04 |
| 0.35 | 0.20 | 0.23 | 0.28 | 0.18 | 0.26 | 0.14 | 0.06 | 0.02 | 0.07 | 0.02 | 0.02 | 0.02 | 0.02 | 0.01 |
| 0.40 | 0.21 | 0.23 | 0.26 | 0.17 | 0.29 | 0.45 | 0.15 | 0.04 | 0.18 | 0.03 | 0.05 | 0.04 | 0.02 | 0.02 |
| 0.45 | 0.31 | 0.32 | 0.28 | 0.22 | 0.42 | 0.74 | 0.26 | 0.23 | 0.27 | 0.08 | 0.08 | 0.14 | 0.04 | 0.04 |
| 0.50 | 0.53 | 0.54 | 0.32 | 0.26 | 0.52 | 0.84 | 0.30 | 0.58 | 0.29 | 0.17 | 0.10 | 0.27 | 0.08 | 0.06 |
| 0.55 | 0.74 | 0.74 | 0.29 | 0.24 | 0.45 | 0.87 | 0.27 | 0.78 | 0.25 | 0.23 | 0.09 | 0.32 | 0.10 | 0.04 |
| 0.60 | 0.83 | 0.82 | 0.22 | 0.20 | 0.32 | 0.88 | 0.23 | 0.84 | 0.23 | 0.22 | 0.05 | 0.27 | 0.08 | 0.02 |
| 0.65 | 0.86 | 0.85 | 0.19 | 0.20 | 0.28 | 0.88 | 0.23 | 0.87 | 0.26 | 0.20 | 0.02 | 0.25 | 0.05 | 0.01 |
| 0.70 | 0.84 | 0.84 | 0.21 | 0.21 | 0.27 | 0.84 | 0.24 | 0.87 | 0.27 | 0.22 | 0.01 | 0.28 | 0.02 | 0.04 |
| 0.75 | 0.74 | 0.76 | 0.19 | 0.17 | 0.19 | 0.75 | 0.18 | 0.83 | 0.19 | 0.23 | 0.06 | 0.25 | 0.02 | 0.20 |

| Pair | Mean ELF where the density is least |
| --- | --- |
| Cu–P | 0.41 |
| In–P | 0.43 |
| In–Cu | 0.29 |
| Cu–Cu | 0.23 |
| In–In | 0.40 |
| Li–P | 0.04 |
| Li–Cu | 0.04 |
| Na–P | 0.03 |
| Li–In | 0.03 |
| Na–Cu | 0.03 |
| Li–Li | 0.06 |
| Na–In | 0.03 |
| Na–Li | 0.04 |
| Na–Na | 0.04 |

Its maxima above 0.6 that lie over 0.45 Å from every nucleus mark bonding pairs, lone pairs, or the closed outer shell of an anion or a cation. One this close to a heavy atom can lie inside its core. In a void with almost no density the function is unreliable. Those over 0.5 Å beyond the nearest atom's covalent radius aren't listed. This is the highest beside each site.

| Nearest site | ELF | Fractional position | Distance (Å) | Next nearest | Its distance (Å) |
| --- | --- | --- | --- | --- | --- |
| P2 | 0.91 | 0.292 0.178 0.211 | 1.00 | Li2 | 1.69 |
| P1 | 0.90 | 0.000 0.000 0.156 | 0.97 | Li2 | 2.11 |
| P9 | 0.90 | 0.000 0.011 0.333 | 0.97 | Na1 | 2.30 |
| P3 | 0.90 | 0.000 0.511 0.289 | 0.96 | Na5 | 2.30 |
| P10 | 0.89 | 0.500 0.656 0.444 | 1.02 | Na7 | 1.94 |
| P11 | 0.88 | 0.000 0.478 0.544 | 0.96 | Li4 | 1.83 |
| P5 | 0.88 | 0.167 0.056 0.633 | 0.85 | In6 | 1.85 |
| P8 | 0.86 | 0.625 0.700 0.222 | 0.91 | Cu8 | 1.89 |
| P6 | 0.86 | 0.500 0.422 0.967 | 0.79 | Cu2 | 1.48 |
| P12 | 0.85 | 0.750 0.833 0.922 | 0.90 | Cu5 | 1.69 |
| P4 | 0.85 | 0.500 0.311 0.500 | 0.99 | Li4 | 2.19 |
| P7 | 0.85 | 0.167 0.533 0.067 | 0.89 | Cu2 | 1.58 |
| In3 | 0.61 | 0.375 0.956 0.778 | 1.56 | In6 | 1.64 |

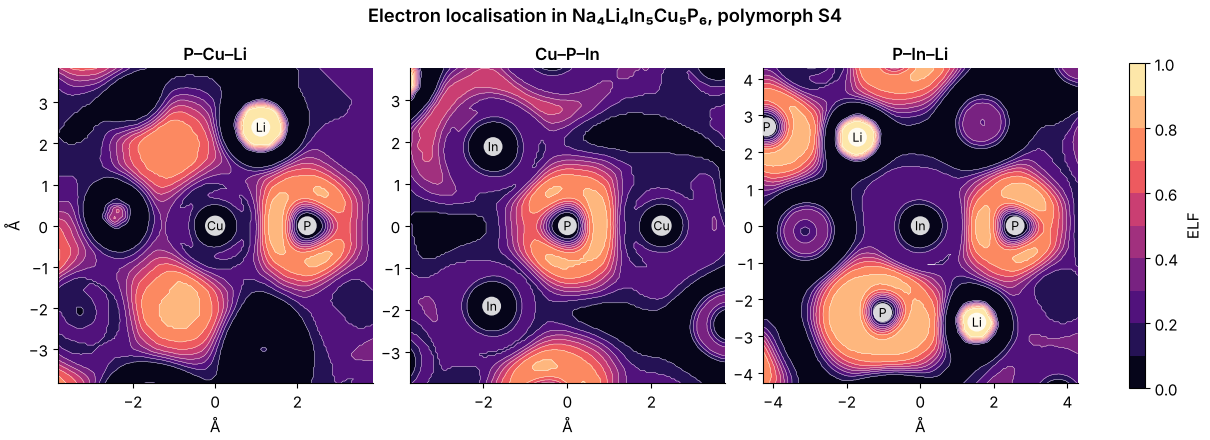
The electron localisation function of the valence electrons in planes through P–Cu–Li, Cu–P–In and P–In–Li. Atoms within 0.35 Å of a plane are labelled, and values inside their cores mean nothing. Any specks or ragged edges where the density is low are numerical noise.

VASP averages an electron's electrostatic energy in the smooth density over a small sphere round each nucleus. Between atoms of one element, a lower energy tends to bind the core electrons more tightly. It isn't a core level, which also feels exchange and correlation, and the true shape of the atom's own shells inside its sphere. So calculated core levels can split by more or less. These are VASP's values in eV, with the atoms in order of atomic number.

```
 average (electrostatic) potential at core
       1 -42.0836       2 -41.2233       3 -42.1405       4 -41.9120       5 -41.2420
       6 -41.6030       7 -42.3668       8 -41.5940       9 -50.2314      10 -50.2022
      11 -50.3216      12 -50.2982      13 -50.4915      14 -50.1066      15 -50.1741
      16 -50.3498      17-133.1505      18-132.4027      19-132.6087      20-132.8213
      21-133.3690      22-133.4186      23-132.5744      24-133.1471      25-132.8892
      26-133.3054      27-133.2295      28-133.2545      29 -60.9572      30 -60.5696
      31 -60.6633      32 -61.0491      33 -60.7171      34 -60.5670      35 -61.0675
      36 -60.4876      37 -60.7768      38 -60.8006      39 -79.7894      40 -79.8572
      41 -79.7652      42 -79.7274      43 -79.8377      44 -79.8233      45 -80.1069
      46 -79.7068      47 -79.7550      48 -79.8623
```

| Site | Energy at the core (eV) | Below the element's mean (eV) | Madelung potential of the Bader charges (V) | Of the nominal charges (V) |
| --- | --- | --- | --- | --- |
| Na1 | -50.231 | -0.04 | -6.57 | -26.39 |
| Na2 | -50.202 | -0.07 | -5.79 | -20.93 |
| Na3 | -50.322 | +0.05 | -6.42 | -19.03 |
| Na4 | -50.298 | +0.03 | -7.43 | -17.99 |
| Na5 | -50.492 | +0.22 | -6.79 | -27.54 |
| Na6 | -50.107 | -0.17 | -7.48 | -25.17 |
| Na7 | -50.174 | -0.10 | -8.17 | -28.15 |
| Na8 | -50.350 | +0.08 | -4.15 | +17.62 |
| Li1 | -42.084 | +0.31 | -7.37 | -6.39 |
| Li2 | -41.223 | -0.55 | -8.11 | -14.06 |
| Li3 | -42.141 | +0.37 | -7.38 | -0.52 |
| Li4 | -41.912 | +0.14 | -8.51 | -26.90 |
| Li5 | -41.242 | -0.53 | -8.36 | -11.01 |
| Li6 | -41.603 | -0.17 | -8.27 | -23.54 |
| Li7 | -42.367 | +0.60 | -6.43 | -12.53 |
| Li8 | -41.594 | -0.18 | -6.17 | +3.26 |
| In1 | -79.789 | -0.03 | -4.18 | +4.49 |
| In2 | -79.857 | +0.03 | -8.60 | -34.05 |
| In3 | -79.765 | -0.06 | -0.66 | +20.30 |
| In4 | -79.727 | -0.10 | +1.14 | +10.94 |
| In5 | -79.838 | +0.01 | -0.94 | +16.90 |
| In6 | -79.823 | 0.00 | +0.30 | +6.47 |
| In7 | -80.107 | +0.28 | -5.81 | -27.90 |
| In8 | -79.707 | -0.12 | -0.46 | +11.11 |
| In9 | -79.755 | -0.07 | +0.99 | +7.92 |
| In10 | -79.862 | +0.04 | -3.78 | -2.53 |
| Cu1 | -60.957 | +0.19 | -0.50 | +5.64 |
| Cu2 | -60.570 | -0.20 | -1.89 | -14.59 |
| Cu3 | -60.663 | -0.10 | -1.65 | -22.48 |
| Cu4 | -61.049 | +0.28 | +1.37 | +16.85 |
| Cu5 | -60.717 | -0.05 | -4.46 | +0.10 |
| Cu6 | -60.567 | -0.20 | -4.05 | -12.22 |
| Cu7 | -61.068 | +0.30 | -2.90 | +0.92 |
| Cu8 | -60.488 | -0.28 | -2.09 | -22.45 |
| Cu9 | -60.777 | +0.01 | -4.32 | -17.40 |
| Cu10 | -60.801 | +0.04 | +3.75 | +14.39 |
| P1 | -133.150 | +0.14 | +7.81 | +28.72 |
| P2 | -132.403 | -0.61 | +13.97 | +12.59 |
| P3 | -132.609 | -0.41 | +12.31 | +1.85 |
| P4 | -132.821 | -0.19 | +11.22 | +10.30 |
| P5 | -133.369 | +0.35 | +10.13 | +29.88 |
| P6 | -133.419 | +0.40 | +7.77 | +32.93 |
| P7 | -132.574 | -0.44 | +11.36 | +22.23 |
| P8 | -133.147 | +0.13 | +10.38 | +12.72 |
| P9 | -132.889 | -0.13 | +14.40 | +9.13 |
| P10 | -133.305 | +0.29 | +8.99 | +14.40 |
| P11 | -133.230 | +0.22 | +7.54 | +19.37 |
| P12 | -133.255 | +0.24 | +9.72 | +41.03 |

The Madelung potentials are Ewald sums over point charges at the other nuclei. A higher one binds electrons more tightly, but it leaves out the atom's own charge and the shapes of its neighbours, so it need not follow small shifts. Their energy, E = ½ Σ qV, is -2.93 eV per atom with the Bader charges and -10.23 with the nominal ones.
